# Permittivity and Born charges: Na5Zn3CuSi3Se3Cl18, polymorph F1

The nominal charges in Na5Zn3CuSi3Se3Cl18 are Na +1, Zn +2, Cu +1, Si +4, Se -2 and Cl -1.

The state of this polymorph that was run is F1-1.

## The electrons' response

A steady field polarises the electrons while the nuclei stay where they are. Density-functional perturbation theory gives that response, local fields included, here in r²SCAN in our DFT code, starting from a mesh of 3×2×2 k-points. The cell is the one that was relaxed for the vibrations, in r²SCAN+rVV10, and the axes are its Cartesian ones. The gap in this run is 3.03 eV.

It returned the following, as our script lays it out, with the sites numbered from 0 in the order Na1, Na2, Na3, Na4, Na5, Si1, Si2, Si3, Cl1, Cl2, Cl3, Cl4, Cl5, Cl6, Cl7, Cl8, Cl9, Cl10, Cl11, Cl12, Cl13, Cl14, Cl15, Cl16, Cl17, Cl18, Cu1, Zn1, Zn2, Zn3, Se1, Se2, Se3.

```
  ε∞ (high-frequency dielectric tensor):
        2.887576    -0.066604     0.019418
       -0.066604     2.908550    -0.010769
        0.019418    -0.010769     2.882825
  Born effective charges Z* (e; rows j = field, columns β = displacement):
    site 0:
          1.170480    -0.032558    -0.014531
         -0.046301     1.201444     0.033504
          0.079365    -0.047387     1.133794
    site 1:
          0.979933     0.028987     0.090097
          0.069523     1.387832     0.062697
          0.053584     0.092511     1.287853
    site 2:
          1.242226     0.069159     0.016390
          0.053161     0.976153    -0.222002
         -0.021808    -0.182054     1.180542
    site 3:
          1.133670     0.016590     0.070702
         -0.021189     0.997425    -0.133635
         -0.008207    -0.186674     1.193971
    site 4:
          1.297055     0.039124    -0.120490
         -0.047962     0.999333     0.065399
         -0.123072     0.032744     1.086231
    site 5:
          2.420101    -0.466976     0.142020
         -0.054933     2.919645     0.024102
          0.007831    -0.034015     2.357396
    site 6:
          2.401875    -0.242068    -0.018033
         -0.157756     3.155573     0.075184
          0.122370    -0.298719     2.292697
    site 7:
          2.260008    -0.277682     0.059711
         -0.187653     3.073359     0.142072
          0.110635    -0.142935     2.341374
    site 8:
         -0.389182     0.249480    -0.172989
          0.257107    -1.023075     0.532524
         -0.228355     0.578806    -1.027524
    site 9:
         -0.443477     0.097408     0.068849
         -0.006651    -0.915337    -0.552855
          0.000360    -0.560252    -1.068225
    site 10:
         -1.034939     0.366820    -0.536220
          0.288929    -0.631414     0.239406
         -0.459089     0.254340    -0.639151
    site 11:
         -0.999380    -0.274530     0.332731
         -0.376193    -0.769243     0.094600
          0.363647     0.129199    -0.553534
    site 12:
         -1.125591    -0.350838     0.156049
         -0.401886    -0.801643     0.137737
          0.173046     0.108718    -0.342536
    site 13:
         -0.450856     0.286017     0.415431
          0.282804    -0.811085    -0.632999
          0.310993    -0.461959    -1.245731
    site 14:
         -0.761681     0.288827    -0.533905
          0.273157    -0.805540     0.444808
         -0.500669     0.426502    -1.036943
    site 15:
         -0.833834     0.056402    -0.080705
          0.081774    -1.447080     0.063112
         -0.058772     0.004944    -0.977260
    site 16:
         -1.195782    -0.175044    -0.203469
         -0.122291    -0.850940    -0.021115
         -0.150622    -0.113967    -1.153466
    site 17:
         -1.104275    -0.132137     0.220384
         -0.085663    -0.840346     0.074847
          0.202776     0.014970    -1.301140
    site 18:
         -0.947454     0.339168    -0.028422
          0.334338    -1.270937     0.119438
         -0.038940     0.132919    -0.962521
    site 19:
         -1.205058    -0.222288    -0.112266
         -0.211264    -1.138319    -0.014933
         -0.123067    -0.032687    -0.725844
    site 20:
         -1.031201    -0.038580     0.229385
         -0.033199    -0.776884     0.030255
          0.331490     0.078391    -1.596210
    site 21:
         -0.919566     0.130932    -0.084029
          0.268657    -1.454689     0.238007
         -0.152911     0.194715    -0.845572
    site 22:
         -0.943698    -0.016102    -0.137876
         -0.038550    -0.985545    -0.319057
         -0.227600    -0.337376    -1.482320
    site 23:
         -1.727033     0.060112    -0.062326
          0.041830    -0.629091    -0.061772
         -0.084351     0.032093    -1.024086
    site 24:
         -0.915436    -0.274257    -0.325960
         -0.332456    -0.860252    -0.316572
         -0.311265    -0.217372    -0.502629
    site 25:
         -1.194262     0.147521     0.475785
          0.180832    -0.623986    -0.141548
          0.442570    -0.083614    -0.669354
    site 26:
          0.804732    -0.174663     0.149514
         -0.098012     0.422891     0.118620
          0.150411     0.038613     0.821435
    site 27:
          1.581870     0.067678     0.041887
          0.006414     1.765131    -0.449050
         -0.014790    -0.133226     1.911351
    site 28:
          2.119048     0.059887    -0.189730
          0.004285     1.752748    -0.110934
          0.123912    -0.028708     1.929776
    site 29:
          1.783044    -0.021996     0.057400
         -0.114789     1.526546    -0.129799
          0.145390    -0.094275     2.001924
    site 30:
         -0.579047     0.001631     0.243625
         -0.074830    -1.169109     0.193565
          0.084437     0.339420    -0.747467
    site 31:
         -0.662259     0.205333    -0.064409
          0.095189    -1.064248     0.200343
         -0.152390     0.168027    -0.904983
    site 32:
         -0.730032     0.188644    -0.084600
          0.173581    -1.309319     0.216052
         -0.046908     0.328307    -0.731849
  Z* charge neutrality: 0.00601536 e pre-enforcement
  ε∞ is read to err by 0.004045, Z* by 0.015090 e
```

This build chooses its own k-points for the field. Its relative estimates, times the values, put the error of ε∞ at 0.00404 and that of the charges at 0.0151 e.

The principal values of the electronic permittivity ε∞ are 2.829, 2.879 and 2.970, with a mean of 2.893. Their square roots, 1.682, 1.697 and 1.723, are the refractive indices well below the gap and above the vibrations.

## Born charges

A Born charge Z*(αβ) is the dipole along α that appears for each Å that the atom moves along β, which is also the force along β in a field along α. The charges have to sum to zero over the cell. Our DFT code's raw ones missed that by 0.006 e, which it took off itself. The printed tensors come to the following in e, for one atom of each site:

| Site | Atoms | Mean | Principal values of the symmetric part |
| --- | --- | --- | --- |
| Na1 | 1 | 1.169 | 1.11 1.16 1.23 |
| Na2 | 1 | 1.219 | 0.96 1.25 1.44 |
| Na3 | 1 | 1.133 | 0.85 1.23 1.32 |
| Na4 | 1 | 1.108 | 0.91 1.13 1.29 |
| Na5 | 1 | 1.128 | 0.97 1.06 1.35 |
| Si1 | 1 | 2.566 | 2.26 2.40 3.03 |
| Si2 | 1 | 2.617 | 2.27 2.36 3.22 |
| Si3 | 1 | 2.558 | 2.16 2.38 3.14 |
| Cl1 | 1 | -0.813 | -1.66 -0.48 -0.30 |
| Cl2 | 1 | -0.809 | -1.56 -0.45 -0.42 |
| Cl3 | 1 | -0.769 | -1.55 -0.45 -0.30 |
| Cl4 | 1 | -0.774 | -1.38 -0.59 -0.35 |
| Cl5 | 1 | -0.757 | -1.41 -0.55 -0.30 |
| Cl6 | 1 | -0.836 | -1.78 -0.44 -0.29 |
| Cl7 | 1 | -0.868 | -1.73 -0.52 -0.36 |
| Cl8 | 1 | -1.086 | -1.46 -1.00 -0.80 |
| Cl9 | 1 | -1.067 | -1.40 -1.01 -0.80 |
| Cl10 | 1 | -1.082 | -1.45 -1.00 -0.80 |
| Cl11 | 1 | -1.060 | -1.51 -0.94 -0.73 |
| Cl12 | 1 | -1.023 | -1.41 -0.97 -0.70 |
| Cl13 | 1 | -1.135 | -1.72 -0.92 -0.77 |
| Cl14 | 1 | -1.073 | -1.60 -0.87 -0.75 |
| Cl15 | 1 | -1.137 | -1.69 -0.93 -0.79 |
| Cl16 | 1 | -1.127 | -1.74 -1.02 -0.63 |
| Cl17 | 1 | -0.759 | -1.39 -0.58 -0.31 |
| Cl18 | 1 | -0.829 | -1.51 -0.58 -0.40 |
| Cu1 | 1 | 0.683 | 0.35 0.74 0.97 |
| Zn1 | 1 | 1.753 | 1.52 1.60 2.14 |
| Zn2 | 1 | 1.934 | 1.73 1.94 2.13 |
| Zn3 | 1 | 1.771 | 1.49 1.75 2.07 |
| Se1 | 1 | -0.832 | -1.31 -0.72 -0.46 |
| Se2 | 1 | -0.877 | -1.24 -0.78 -0.60 |
| Se3 | 1 | -0.924 | -1.47 -0.68 -0.62 |

The mean Born charges are +1.15 on Na (nominally +1), +2.58 on Si (nominally +4), -0.94 on Cl (nominally -1), +0.68 on Cu (nominally +1), +1.82 on Zn (nominally +2) and -0.88 on Se (nominally -2). A Born charge differs from the ion's own charge because electrons shift along the bonds as their lengths change. The nominal charges are only those assumed for the formula, and needn't be the ions' own.

## The lattice's part

In a slow field the ions move too, along the modes that were calculated for the vibrations at Γ. A mode with the mass-weighted eigenvector e has the dipole p(α) = Σ Z*(αβ) e(β)/√m, summed over the atoms, and adds 4π(e²/4πε₀) p(α) p(β)/(V ω²) to the permittivity, where e²/4πε₀ = 14.400 eV Å.

For the mode that adds most, at 25 cm⁻¹ (A), |p|² is 0.00592 e²/amu, ω² is 0.00233 eV/Å²/amu and V is 836.52 Å³. So it adds 4π × 14.400 × 0.00592/(836.52 × 0.00233) = 0.549 to the trace, or 0.183 to the mean. All the real modes that carry a dipole follow.

| cm⁻¹ | Symmetry | Dipole p (e/√amu) | Δε xx | yy | zz | yz | xz | xy | Mean |
| --- | --- | --- | --- | --- | --- | --- | --- | --- | --- |
| 25.2 | A | 0.0069 -0.0759 -0.0109 | 0.004 | 0.534 | 0.011 | 0.077 | -0.007 | -0.049 | 0.183 |
| 29.9 | A | 0.0118 0.0004 0.0314 | 0.009 | 0.000 | 0.065 | 0.001 | 0.024 | 0.000 | 0.025 |
| 32.6 | A | -0.0021 0.0098 0.0280 | 0.000 | 0.005 | 0.043 | 0.015 | -0.003 | -0.001 | 0.016 |
| 38.4 | A | 0.0094 0.0003 -0.0602 | 0.003 | 0.000 | 0.144 | -0.001 | -0.022 | 0.000 | 0.049 |
| 39.7 | A | -0.0018 -0.0167 -0.0566 | 0.000 | 0.010 | 0.119 | 0.035 | 0.004 | 0.001 | 0.043 |
| 41.9 | A | 0.0420 -0.0336 0.0225 | 0.059 | 0.038 | 0.017 | -0.025 | 0.032 | -0.047 | 0.038 |
| 45.0 | A | -0.0303 0.0547 -0.0449 | 0.027 | 0.087 | 0.059 | -0.071 | 0.039 | -0.048 | 0.057 |
| 45.3 | A | 0.0380 -0.0604 0.0170 | 0.041 | 0.105 | 0.008 | -0.029 | 0.019 | -0.066 | 0.051 |
| 48.0 | A | 0.0188 0.0159 -0.0215 | 0.009 | 0.006 | 0.012 | -0.009 | -0.010 | 0.008 | 0.009 |
| 49.7 | A | -0.0139 -0.0522 0.0408 | 0.005 | 0.065 | 0.040 | -0.051 | -0.014 | 0.017 | 0.036 |
| 52.1 | A | -0.0555 0.0568 0.0329 | 0.067 | 0.070 | 0.023 | 0.041 | -0.040 | -0.068 | 0.053 |
| 54.5 | A | -0.0171 0.0102 -0.0005 | 0.006 | 0.002 | 0.000 | 0.000 | 0.000 | -0.003 | 0.003 |
| 57.6 | A | -0.0190 0.0961 -0.0285 | 0.006 | 0.164 | 0.014 | -0.049 | 0.010 | -0.032 | 0.062 |
| 59.5 | A | -0.0236 -0.0632 0.0019 | 0.009 | 0.066 | 0.000 | -0.002 | -0.001 | 0.025 | 0.025 |
| 62.0 | A | 0.0155 -0.0818 0.0722 | 0.004 | 0.102 | 0.080 | -0.090 | 0.017 | -0.019 | 0.062 |
| 64.7 | A | -0.0227 -0.0476 0.0364 | 0.007 | 0.032 | 0.019 | -0.024 | -0.012 | 0.015 | 0.019 |
| 65.7 | A | -0.0146 0.0489 -0.0344 | 0.003 | 0.033 | 0.016 | -0.023 | 0.007 | -0.010 | 0.017 |
| 65.9 | A | 0.0693 -0.0312 -0.0133 | 0.065 | 0.013 | 0.002 | 0.006 | -0.013 | -0.029 | 0.027 |
| 69.0 | A | 0.0097 -0.0387 0.0036 | 0.001 | 0.019 | 0.000 | -0.002 | 0.000 | -0.005 | 0.007 |
| 73.2 | A | 0.0294 -0.0154 0.0028 | 0.009 | 0.003 | 0.000 | 0.000 | 0.001 | -0.005 | 0.004 |
| 74.8 | A | -0.0061 0.0177 0.0352 | 0.000 | 0.003 | 0.013 | 0.007 | -0.002 | -0.001 | 0.006 |
| 76.2 | A | -0.0270 -0.0352 0.0599 | 0.007 | 0.013 | 0.036 | -0.021 | -0.016 | 0.010 | 0.019 |
| 79.8 | A | -0.0018 -0.0775 0.0435 | 0.000 | 0.056 | 0.017 | -0.031 | -0.001 | 0.001 | 0.024 |
| 82.4 | A | 0.0897 -0.1559 -0.0258 | 0.070 | 0.210 | 0.006 | 0.035 | -0.020 | -0.121 | 0.095 |
| 84.2 | A | 0.0487 -0.0336 -0.0115 | 0.020 | 0.009 | 0.001 | 0.003 | -0.005 | -0.014 | 0.010 |
| 86.6 | A | 0.0475 0.0117 -0.0004 | 0.018 | 0.001 | 0.000 | 0.000 | 0.000 | 0.004 | 0.006 |
| 87.2 | A | 0.0114 -0.0113 -0.0310 | 0.001 | 0.001 | 0.007 | 0.003 | -0.003 | -0.001 | 0.003 |
| 91.4 | A | 0.0358 -0.0640 -0.0240 | 0.009 | 0.029 | 0.004 | 0.011 | -0.006 | -0.016 | 0.014 |
| 94.1 | A | 0.0014 0.0488 -0.0440 | 0.000 | 0.016 | 0.013 | -0.014 | 0.000 | 0.000 | 0.010 |
| 100.7 | A | -0.1359 0.0216 -0.0098 | 0.107 | 0.003 | 0.001 | -0.001 | 0.008 | -0.017 | 0.037 |
| 102.6 | A | -0.0964 -0.1766 0.1211 | 0.052 | 0.174 | 0.082 | -0.120 | -0.065 | 0.095 | 0.103 |
| 103.4 | A | 0.0308 0.0114 0.1363 | 0.005 | 0.001 | 0.102 | 0.009 | 0.023 | 0.002 | 0.036 |
| 109.2 | A | -0.1328 -0.0444 0.0439 | 0.087 | 0.010 | 0.010 | -0.010 | -0.029 | 0.029 | 0.035 |
| 111.1 | A | 0.0653 0.0310 -0.0264 | 0.020 | 0.005 | 0.003 | -0.004 | -0.008 | 0.010 | 0.009 |
| 112.8 | A | 0.0172 0.0335 -0.0045 | 0.001 | 0.005 | 0.000 | -0.001 | 0.000 | 0.003 | 0.002 |
| 115.0 | A | 0.0221 -0.0487 -0.2197 | 0.002 | 0.011 | 0.215 | 0.048 | -0.022 | -0.005 | 0.076 |
| 119.5 | A | -0.0858 -0.0830 -0.0361 | 0.030 | 0.028 | 0.005 | 0.012 | 0.013 | 0.029 | 0.021 |
| 121.3 | A | -0.2052 0.1036 0.0543 | 0.168 | 0.043 | 0.012 | 0.022 | -0.045 | -0.085 | 0.074 |
| 122.4 | A | -0.0659 0.0380 -0.0093 | 0.017 | 0.006 | 0.000 | -0.001 | 0.002 | -0.010 | 0.008 |
| 126.6 | A | -0.0112 -0.0476 -0.0198 | 0.000 | 0.008 | 0.001 | 0.003 | 0.001 | 0.002 | 0.003 |
| 130.7 | A | -0.0787 -0.0849 -0.0030 | 0.021 | 0.025 | 0.000 | 0.001 | 0.001 | 0.023 | 0.015 |
| 131.5 | A | 0.0890 0.0134 -0.0160 | 0.027 | 0.001 | 0.001 | -0.001 | -0.005 | 0.004 | 0.009 |
| 133.4 | A | -0.0452 0.0153 0.0571 | 0.007 | 0.001 | 0.011 | 0.003 | -0.009 | -0.002 | 0.006 |
| 134.1 | A | -0.0661 -0.0010 0.0474 | 0.014 | 0.000 | 0.007 | 0.000 | -0.010 | 0.000 | 0.007 |
| 138.0 | A | 0.0513 0.0169 -0.0153 | 0.008 | 0.001 | 0.001 | -0.001 | -0.002 | 0.003 | 0.003 |
| 139.9 | A | 0.1198 0.0078 0.1943 | 0.043 | 0.000 | 0.114 | 0.005 | 0.070 | 0.003 | 0.052 |
| 141.9 | A | -0.0474 -0.1355 0.0250 | 0.007 | 0.054 | 0.002 | -0.010 | -0.003 | 0.019 | 0.021 |
| 146.6 | A | 0.1346 -0.0801 0.0170 | 0.050 | 0.018 | 0.001 | -0.004 | 0.006 | -0.029 | 0.023 |
| 150.1 | A | -0.1229 0.0491 0.0514 | 0.039 | 0.006 | 0.007 | 0.007 | -0.016 | -0.016 | 0.018 |
| 154.6 | A | 0.1343 -0.0660 0.0685 | 0.044 | 0.011 | 0.012 | -0.011 | 0.023 | -0.022 | 0.022 |
| 157.2 | A | -0.0844 -0.2805 0.2110 | 0.017 | 0.187 | 0.106 | -0.141 | -0.042 | 0.056 | 0.103 |
| 159.0 | A | -0.2450 0.0585 -0.1270 | 0.140 | 0.008 | 0.038 | -0.017 | 0.072 | -0.033 | 0.062 |
| 161.4 | A | 0.0190 -0.0195 0.0437 | 0.001 | 0.001 | 0.004 | -0.002 | 0.002 | -0.001 | 0.002 |
| 164.6 | A | -0.1660 0.0377 0.0584 | 0.060 | 0.003 | 0.007 | 0.005 | -0.021 | -0.014 | 0.023 |
| 169.7 | A | -0.0616 -0.2732 -0.0109 | 0.008 | 0.153 | 0.000 | 0.006 | 0.001 | 0.034 | 0.054 |
| 174.2 | A | -0.0187 0.0801 -0.0579 | 0.001 | 0.012 | 0.006 | -0.009 | 0.002 | -0.003 | 0.007 |
| 180.2 | A | -0.0057 -0.1352 0.0810 | 0.000 | 0.033 | 0.012 | -0.020 | -0.001 | 0.001 | 0.015 |
| 185.1 | A | 0.0383 -0.1407 0.1104 | 0.003 | 0.034 | 0.021 | -0.027 | 0.007 | -0.009 | 0.019 |
| 190.7 | A | -0.1254 -0.0845 -0.0542 | 0.025 | 0.012 | 0.005 | 0.007 | 0.011 | 0.017 | 0.014 |
| 191.2 | A | -0.0803 0.0646 0.3016 | 0.010 | 0.007 | 0.146 | 0.031 | -0.039 | -0.008 | 0.054 |
| 192.7 | A | 0.0229 0.0199 0.0530 | 0.001 | 0.001 | 0.004 | 0.002 | 0.002 | 0.001 | 0.002 |
| 196.1 | A | -0.0011 0.1952 -0.2292 | 0.000 | 0.058 | 0.080 | -0.068 | 0.000 | 0.000 | 0.046 |
| 197.4 | A | 0.0438 0.0806 0.0766 | 0.003 | 0.010 | 0.009 | 0.009 | 0.005 | 0.005 | 0.007 |
| 199.4 | A | -0.0426 -0.0394 0.0471 | 0.003 | 0.002 | 0.003 | -0.003 | -0.003 | 0.002 | 0.003 |
| 199.9 | A | -0.1171 0.0471 0.1029 | 0.020 | 0.003 | 0.016 | 0.007 | -0.018 | -0.008 | 0.013 |
| 206.7 | A | 0.0190 0.0017 0.1580 | 0.000 | 0.000 | 0.034 | 0.000 | 0.004 | 0.000 | 0.012 |
| 208.3 | A | -0.0533 0.0060 0.0618 | 0.004 | 0.000 | 0.005 | 0.001 | -0.004 | 0.000 | 0.003 |
| 209.2 | A | -0.2013 0.0476 0.2302 | 0.054 | 0.003 | 0.071 | 0.015 | -0.062 | -0.013 | 0.043 |
| 216.9 | A | -0.0075 0.0605 -0.2277 | 0.000 | 0.005 | 0.065 | -0.017 | 0.002 | -0.001 | 0.023 |
| 222.7 | A | 0.1346 0.0133 0.0763 | 0.022 | 0.000 | 0.007 | 0.001 | 0.012 | 0.002 | 0.010 |
| 224.9 | A | -0.0173 0.1198 -0.0965 | 0.000 | 0.017 | 0.011 | -0.013 | 0.002 | -0.002 | 0.009 |
| 226.6 | A | 0.3690 0.0082 0.0901 | 0.156 | 0.000 | 0.009 | 0.001 | 0.038 | 0.003 | 0.055 |
| 230.4 | A | 0.0022 0.0232 -0.0709 | 0.000 | 0.001 | 0.006 | -0.002 | 0.000 | 0.000 | 0.002 |
| 236.6 | A | -0.1856 0.1296 -0.2008 | 0.036 | 0.018 | 0.042 | -0.027 | 0.039 | -0.025 | 0.032 |
| 243.0 | A | 0.2290 0.0327 0.1763 | 0.052 | 0.001 | 0.031 | 0.006 | 0.040 | 0.007 | 0.028 |
| 255.8 | A | 0.0243 -0.1529 -0.3172 | 0.001 | 0.021 | 0.090 | 0.044 | -0.007 | -0.003 | 0.037 |
| 257.2 | A | -0.1895 -0.1219 -0.1080 | 0.032 | 0.013 | 0.010 | 0.012 | 0.018 | 0.021 | 0.019 |
| 261.8 | A | -0.0875 -0.2504 -0.0370 | 0.007 | 0.054 | 0.001 | 0.008 | 0.003 | 0.019 | 0.021 |
| 270.9 | A | -0.1369 -0.1748 -0.1588 | 0.015 | 0.024 | 0.020 | 0.022 | 0.017 | 0.019 | 0.020 |
| 273.0 | A | -0.2256 0.1396 0.1398 | 0.040 | 0.015 | 0.015 | 0.015 | -0.025 | -0.025 | 0.024 |
| 282.5 | A | 0.0111 -0.3220 0.0067 | 0.000 | 0.076 | 0.000 | -0.002 | 0.000 | -0.003 | 0.026 |
| 292.5 | A | 0.0981 0.0932 -0.3084 | 0.007 | 0.006 | 0.065 | -0.020 | -0.021 | 0.006 | 0.026 |
| 294.5 | A | 0.2265 0.0867 0.0161 | 0.035 | 0.005 | 0.000 | 0.001 | 0.002 | 0.013 | 0.013 |
| 308.8 | A | 0.1598 -0.3143 0.0705 | 0.016 | 0.061 | 0.003 | -0.014 | 0.007 | -0.031 | 0.027 |
| 341.6 | A | -0.0469 -0.0427 0.0387 | 0.001 | 0.001 | 0.001 | -0.001 | -0.001 | 0.001 | 0.001 |
| 347.5 | A | 0.0185 -0.1021 0.0310 | 0.000 | 0.005 | 0.000 | -0.002 | 0.000 | -0.001 | 0.002 |
| 352.6 | A | -0.0159 -0.0728 0.0107 | 0.000 | 0.003 | 0.000 | 0.000 | 0.000 | 0.001 | 0.001 |
| 510.5 | A | 0.1505 -0.4176 0.4188 | 0.005 | 0.039 | 0.040 | -0.039 | 0.014 | -0.014 | 0.028 |
| 523.9 | A | -0.0428 0.7657 0.2651 | 0.000 | 0.126 | 0.015 | 0.043 | -0.002 | -0.007 | 0.047 |
| 530.0 | A | -0.4806 0.0010 0.1999 | 0.048 | 0.000 | 0.008 | 0.000 | -0.020 | 0.000 | 0.019 |
| 536.6 | A | -0.0374 0.2481 0.1342 | 0.000 | 0.013 | 0.004 | 0.007 | -0.001 | -0.002 | 0.006 |
| 548.1 | A | -0.0904 -0.2562 0.5106 | 0.002 | 0.013 | 0.051 | -0.026 | -0.009 | 0.005 | 0.022 |
| 554.8 | A | -0.2666 0.4613 0.0816 | 0.014 | 0.041 | 0.001 | 0.007 | -0.004 | -0.023 | 0.019 |
| 562.4 | A | 0.4395 0.0744 -0.1455 | 0.036 | 0.001 | 0.004 | -0.002 | -0.012 | 0.006 | 0.014 |
| 578.7 | A | -0.5238 -0.0771 -0.4222 | 0.048 | 0.001 | 0.031 | 0.006 | 0.039 | 0.007 | 0.027 |
| 585.4 | A | -0.1181 0.1383 0.0443 | 0.002 | 0.003 | 0.000 | 0.001 | -0.001 | -0.003 | 0.002 |

With ε∞, the static permittivity is:

```
 5.025  -0.487  -0.022
-0.487   6.097  -0.470
-0.022  -0.470   5.343
```

Its principal values are 4.76, 5.25 and 6.46, with a mean of 5.49, of which the lattice gives 47%. It is the value at fixed cell shape, harmonic and at 0 K.

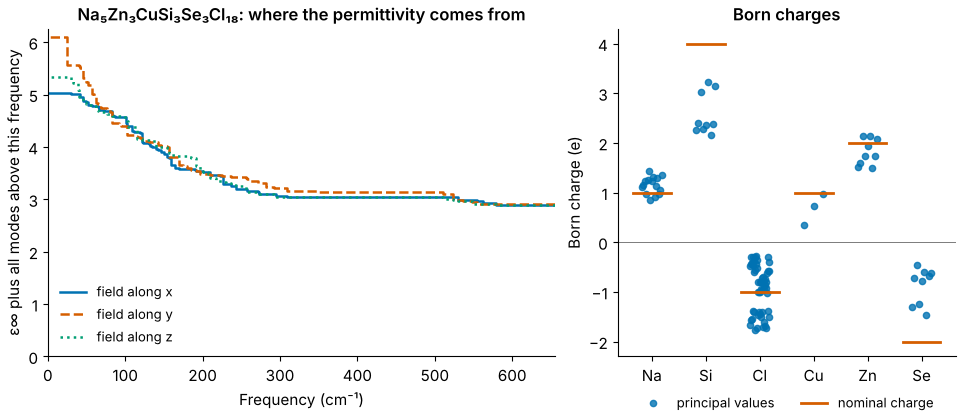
Left: the diagonal entries of the permittivity of polymorph F1 of Na5Zn3CuSi3Se3Cl18, as ε∞ plus what each real polar mode adds, summed from the highest mode down, so that they reach the static values at zero frequency. Right: the three principal values of the Born charge of each site, by element.

## Longitudinal modes

A long longitudinal wave of polarisation carries its own field, which stiffens it. For a wave along the unit vector q, the dynamical matrix gains 4π(e²/4πε₀) (q·p)(q·p)′/(V q·ε∞·q) between any two polar modes. The table has the polar modes' frequencies in cm⁻¹, in order, without that field and for waves along each axis. A row needn't be one mode throughout, since the field mixes them.

| No field | q along x | q along y | q along z |
| --- | --- | --- | --- |
| 25.2 | 25.2 | 26.3 | 25.2 |
| 29.9 | 30.0 | 29.9 | 30.1 |
| 32.6 | 32.6 | 32.6 | 32.7 |
| 38.4 | 38.4 | 38.4 | 38.8 |
| 39.7 | 39.7 | 39.8 | 40.3 |
| 41.9 | 42.1 | 42.0 | 42.0 |
| 45.0 | 45.1 | 45.1 | 45.2 |
| 45.3 | 45.5 | 45.9 | 45.4 |
| 48.0 | 48.0 | 48.0 | 48.0 |
| 49.7 | 49.7 | 49.9 | 49.9 |
| 52.1 | 52.4 | 52.4 | 52.2 |
| 54.5 | 54.6 | 54.5 | 54.5 |
| 57.6 | 57.6 | 58.2 | 57.7 |
| 59.5 | 59.6 | 59.9 | 59.5 |
| 62.0 | 62.0 | 62.7 | 62.5 |
| 64.7 | 64.7 | 64.9 | 64.8 |
| 65.7 | 65.7 | 65.8 | 65.8 |
| 65.9 | 66.3 | 66.2 | 65.9 |
| 69.0 | 69.0 | 69.1 | 69.0 |
| 73.2 | 73.3 | 73.2 | 73.2 |
| 74.8 | 74.8 | 74.8 | 74.9 |
| 76.2 | 76.3 | 76.3 | 76.5 |
| 79.8 | 79.8 | 80.1 | 79.9 |
| 82.4 | 82.9 | 84.0 | 82.5 |
| 84.2 | 84.4 | 84.8 | 84.2 |
| 86.6 | 86.7 | 86.6 | 86.6 |
| 87.2 | 87.2 | 87.2 | 87.2 |
| 91.4 | 91.5 | 91.7 | 91.4 |
| 94.1 | 94.1 | 94.2 | 94.2 |
| 100.7 | 101.3 | 100.7 | 100.7 |
| 102.6 | 103.1 | 103.4 | 102.9 |
| 103.4 | 103.6 | 104.7 | 104.8 |
| 109.2 | 110.0 | 109.4 | 109.3 |
| 111.1 | 111.5 | 111.2 | 111.2 |
| 112.8 | 112.8 | 112.9 | 112.8 |
| 115.0 | 115.0 | 115.1 | 117.6 |
| 119.5 | 119.7 | 119.8 | 119.6 |
| 121.3 | 122.2 | 121.9 | 121.6 |
| 122.4 | 124.0 | 122.6 | 122.4 |
| 126.6 | 126.6 | 126.7 | 126.6 |
| 130.7 | 130.9 | 131.0 | 130.7 |
| 131.5 | 132.0 | 131.5 | 131.5 |
| 133.4 | 133.5 | 133.4 | 133.5 |
| 134.1 | 134.4 | 134.1 | 134.2 |
| 138.0 | 138.1 | 138.0 | 138.0 |
| 139.9 | 140.5 | 139.9 | 141.5 |
| 141.9 | 142.1 | 142.7 | 142.1 |
| 146.6 | 147.3 | 146.9 | 146.7 |
| 150.1 | 150.7 | 150.2 | 150.2 |
| 154.6 | 155.1 | 154.7 | 154.7 |
| 157.2 | 157.4 | 158.9 | 158.3 |
| 159.0 | 161.4 | 160.5 | 160.5 |
| 161.4 | 161.9 | 161.5 | 161.7 |
| 164.6 | 167.3 | 164.6 | 164.8 |
| 169.7 | 170.2 | 172.9 | 169.7 |
| 174.2 | 174.2 | 175.0 | 174.3 |
| 180.2 | 180.2 | 181.2 | 180.4 |
| 185.1 | 185.1 | 186.3 | 185.4 |
| 190.7 | 191.0 | 190.9 | 190.7 |
| 191.2 | 191.8 | 191.6 | 192.6 |
| 192.7 | 192.7 | 192.7 | 193.4 |
| 196.1 | 196.1 | 197.1 | 197.2 |
| 197.4 | 197.5 | 198.8 | 198.5 |
| 199.4 | 199.5 | 199.6 | 199.5 |
| 199.9 | 200.5 | 200.5 | 200.9 |
| 206.7 | 206.7 | 206.7 | 207.2 |
| 208.3 | 208.3 | 208.3 | 208.4 |
| 209.2 | 210.7 | 209.3 | 211.8 |
| 216.9 | 216.9 | 217.0 | 219.7 |
| 222.7 | 223.0 | 222.7 | 223.0 |
| 224.9 | 224.9 | 225.5 | 225.4 |
| 226.6 | 230.4 | 226.6 | 227.2 |
| 230.4 | 231.3 | 230.4 | 230.7 |
| 236.6 | 238.2 | 237.2 | 238.2 |
| 243.0 | 246.3 | 243.0 | 244.5 |
| 255.8 | 255.8 | 256.2 | 257.0 |
| 257.2 | 258.9 | 257.6 | 260.9 |
| 261.8 | 262.3 | 263.8 | 262.1 |
| 270.9 | 271.3 | 271.7 | 271.8 |
| 273.0 | 276.2 | 273.9 | 274.8 |
| 282.5 | 282.5 | 286.5 | 282.5 |
| 292.5 | 292.7 | 292.9 | 294.5 |
| 294.5 | 297.2 | 294.9 | 297.5 |
| 308.8 | 310.2 | 313.1 | 309.1 |
| 341.6 | 341.7 | 341.7 | 341.7 |
| 347.5 | 347.6 | 347.9 | 347.6 |
| 352.6 | 352.6 | 352.8 | 352.6 |
| 510.5 | 510.9 | 512.2 | 513.2 |
| 523.9 | 523.9 | 530.0 | 525.1 |
| 530.0 | 533.7 | 532.4 | 530.8 |
| 536.6 | 536.6 | 539.1 | 536.9 |
| 548.1 | 548.3 | 549.3 | 553.0 |
| 554.8 | 555.7 | 561.5 | 555.2 |
| 562.4 | 565.6 | 563.7 | 562.9 |
| 578.7 | 584.2 | 578.9 | 583.1 |
| 585.4 | 587.3 | 586.0 | 585.5 |

The Lyddane–Sachs–Teller relation checks the bookkeeping: the product of the squared frequencies with the field, over that without it, has to equal ε(0)/ε∞ along q. Along x the product is 1.740, and 5.025/2.888 = 1.740. Along y the product is 2.096, and 6.097/2.909 = 2.096. Along z the product is 1.853, and 5.343/2.883 = 1.853.

Over all directions the highest polar vibration reaches 589 cm⁻¹, against 585 without the field.

## Error bars

The mean of ε∞ is 2.89 ± 0.01. Worked out again, it changes by 0.004 with ε∞ raised by the program's estimate of its error.

The mean static permittivity is 5.49 ± 0.04. Worked out again, it changes by 0.027 with every frequency raised by 0.39%, as the tests moved the first frozen mode, with its noise added in quadrature; by 0.025 with the Born charges raised by the program's estimate of their error; by 0.004 with ε∞ raised by the program's estimate of its error. In quadrature those give 0.037.

The error bars are numerical, and rounded up. They leave out the functional's own error, which is usually the larger, and all effects of temperature.

```
Our DFT code, r²SCAN, ε∞ and the Born charges: 33 atoms (P1 at rest), 3×2×2 k-points, 500 eV, 5 s on one NVIDIA H100 GPU
```

## Limits

The static value is harmonic, at 0 K and fixed cell shape, and leaves out any conduction by ions or electrons.
